# Adsorption of small molecules: CaCu5P4O16, polymorph F2

The nominal charges in CaCu5P4O16 are Ca +2, Cu +2, P +5 and O -2.

## Set-up

The slabs are cut from F2-1, the ordering of polymorph F2 that stands for the most weight at 300 K, 53%. Its indices are those of the surface energies.

The adsorption energy is E = E_both − E_slab − E_molecule, which is negative where the molecule binds. It bears on how the crystal takes to air, and on its use as a sensor or a catalyst.

The face is (001), on its best cut. It is in a slab of 208 atoms whose surface cell is 9.60 by 10.81 Å at 110.7°, with one molecule in it. The sites are searched in PET-MAD, an open machine-learned potential trained on r²SCAN, with the D3 dispersion correction added. In each try the molecule is turned at random, lowered at a random place until it touches, and relaxed together with 20 of the slab's atoms. Those over 4 Å under the top are held. So are the magnetic atoms and their nearest neighbours, out to 1.15 times each one's shortest distance, where PET-OMat had relaxed them, since PET-MAD has no spin. Any binding to them is therefore unsure, in either direction. Water is also started split, as OH and H. A molecule counts as split if its own bonds have changed. After each try the molecule is taken away and the face relaxed again. If that lies over 0.05 eV under the clean face, the molecule has also set off a change of the face, and E_slab is the changed face's energy. A try doesn't count if it gains over 6 eV, if it only swaps an H with the slab, or if the molecule or a piece of it ends over 4.5 Å from the slab.

## The search

PET-MAD returned −1486.1562 eV for the clean slab, and the following for the molecules alone.

| Molecule | Energy (eV) | Bonds (Å) |
| --- | --- | --- |
| H₂O | −15.3019 | O–H 0.96, O–H 0.96 |
| CO₂ | −24.7570 | C–O 1.16, C–O 1.16 |
| CO | −16.0395 | O–C 1.13 |
| NH₃ | −20.7768 | N–H 1.01, N–H 1.01, N–H 1.01 |

### H₂O

The contacts are the shortest distance from each of the molecule's elements to the slab, and name the molecule's atom first. The height is its mean above the face's outermost atom.

| Started | Ended | Energy (eV) | E_slab (eV) | Adsorption energy (eV) | Its bonds (Å) | Closest contacts (Å) | Height (Å) | Face's largest move (Å) | Counts |
| --- | --- | --- | --- | --- | --- | --- | --- | --- | --- |
| split | whole | −1502.4778 | −1486.1562 | −1.020 | O–H 0.96, O–H 0.98 | H–O 1.82, O–Ca 2.43 | 1.36 | 0.09 | yes |
| whole | whole | −1502.4777 | −1486.1562 | −1.020 | O–H 0.96, O–H 0.98 | H–O 1.81, O–Ca 2.42 | 1.36 | 0.09 | yes |
| whole | whole | −1502.4777 | −1486.1562 | −1.020 | O–H 0.96, O–H 0.98 | H–O 1.82, O–Ca 2.43 | 1.34 | 0.09 | yes |
| whole | whole | −1502.2462 | −1486.1562 | −0.788 | O–H 0.97, O–H 0.97 | H–O 2.01, O–Ca 2.51 | 1.26 | 0.09 | yes |
| whole | whole | −1502.2457 | −1486.1562 | −0.788 | O–H 0.97, O–H 0.97 | H–O 2.03, O–Ca 2.53 | 1.25 | 0.10 | yes |
| split | whole | −1502.2455 | −1486.1562 | −0.787 | O–H 0.97, O–H 0.97 | H–O 2.04, O–Ca 2.52 | 1.24 | 0.10 | yes |
| split | whole | −1502.2454 | −1486.1562 | −0.787 | O–H 0.97, O–H 0.97 | H–O 2.02, O–Ca 2.51 | 1.25 | 0.09 | yes |
| split | whole | −1502.1860 | −1486.1562 | −0.728 | O–H 0.96, O–H 0.98 | H–O 1.85, O–Ca 2.40 | 2.04 | 0.10 | yes |
| split | whole | −1502.1722 | −1486.1562 | −0.714 | O–H 0.96, O–H 0.97 | H–O 2.11, O–Ca 2.42 | 1.72 | 0.07 | yes |
| whole | whole | −1502.1697 | −1486.1562 | −0.712 | O–H 0.96, O–H 0.97 | H–O 1.96, O–Ca 2.45 | 2.03 | 0.08 | yes |
| whole | whole | −1502.1671 | −1486.1562 | −0.709 | O–H 0.96, O–H 0.98 | H–O 1.89, O–Ca 2.41 | 2.24 | 0.06 | yes |
| whole | whole | −1502.1619 | −1486.1562 | −0.704 | O–H 0.96, O–H 0.97 | H–O 1.90, O–Ca 2.41 | 2.32 | 0.07 | yes |
| split | split | −1499.5408 | −1486.1562 | 1.917 | O–H 0.95 | H–O 0.98, O–Ca 2.06 | 1.45 | 0.40 | yes |
| split | split | −1495.8864 | −1486.1562 | 5.572 | O–H 1.00 | O–O 1.96, H–Ca 2.29 | 1.68 | 0.24 | yes, though still falling |

### CO₂

| Started | Ended | Energy (eV) | E_slab (eV) | Adsorption energy (eV) | Its bonds (Å) | Closest contacts (Å) | Height (Å) | Face's largest move (Å) | Counts |
| --- | --- | --- | --- | --- | --- | --- | --- | --- | --- |
| whole | whole | −1511.7352 | −1486.1562 | −0.822 | C–O 1.16, C–O 1.16 | O–Ca 2.58, C–O 2.98 | 1.86 | 0.04 | yes |
| whole | whole | −1511.7352 | −1486.1562 | −0.822 | C–O 1.16, C–O 1.16 | O–Ca 2.59, C–O 2.96 | 1.85 | 0.04 | yes |
| whole | whole | −1511.7352 | −1486.1562 | −0.822 | C–O 1.16, C–O 1.16 | O–Ca 2.59, C–O 2.98 | 1.85 | 0.04 | yes |
| whole | whole | −1511.7350 | −1486.1562 | −0.822 | C–O 1.16, C–O 1.16 | O–Ca 2.59, C–O 2.97 | 1.86 | 0.04 | yes |
| whole | whole | −1511.6807 | −1486.1562 | −0.768 | C–O 1.16, C–O 1.16 | C–O 2.49, O–Ca 2.70 | 2.13 | 0.07 | yes |
| whole | whole | −1511.6646 | −1486.1562 | −0.751 | C–O 1.16, C–O 1.16 | C–O 2.46, O–Ca 2.71 | 2.15 | 0.09 | yes |
| whole | whole | −1511.5535 | −1486.1562 | −0.640 | C–O 1.15, C–O 1.17 | O–Ca 2.56, C–O 2.70 | 2.62 | 0.05 | yes |

### CO

| Started | Ended | Energy (eV) | E_slab (eV) | Adsorption energy (eV) | Its bonds (Å) | Closest contacts (Å) | Height (Å) | Face's largest move (Å) | Counts |
| --- | --- | --- | --- | --- | --- | --- | --- | --- | --- |
| whole | whole | −1502.6092 | −1486.1562 | −0.414 | O–C 1.12 | C–Ca 2.80, O–O 3.30 | 2.08 | 0.03 | yes |
| whole | whole | −1502.5643 | −1486.1562 | −0.369 | O–C 1.12 | C–Ca 2.78, O–O 3.78 | 2.97 | 0.03 | yes |
| whole | whole | −1502.5374 | −1486.1562 | −0.342 | O–C 1.12 | C–Ca 2.78, O–O 3.64 | 2.85 | 0.03 | yes |
| whole | whole | −1502.5304 | −1486.1562 | −0.335 | O–C 1.13 | C–O 2.76, O–O 3.27 | 2.26 | 0.03 | yes |
| whole | whole | −1502.4375 | −1486.1562 | −0.242 | O–C 1.13 | O–Ca 2.74, C–O 2.80 | 2.39 | 0.04 | yes |
| whole | whole | −1502.4170 | −1486.1562 | −0.221 | O–C 1.13 | O–Ca 2.65, C–O 3.17 | 2.48 | 0.03 | yes |
| whole | whole | −1502.4002 | −1486.1562 | −0.205 | O–C 1.13 | C–O 2.74, O–O 2.94 | 2.38 | 0.09 | yes, though still falling |

### NH₃

| Started | Ended | Energy (eV) | E_slab (eV) | Adsorption energy (eV) | Its bonds (Å) | Closest contacts (Å) | Height (Å) | Face's largest move (Å) | Counts |
| --- | --- | --- | --- | --- | --- | --- | --- | --- | --- |
| whole | whole | −1507.9087 | −1486.1562 | −0.976 | N–H 1.01, N–H 1.01, N–H 1.02 | H–O 2.02, N–Ca 2.51 | 1.83 | 0.08 | yes |
| whole | whole | −1507.9081 | −1486.1562 | −0.975 | N–H 1.01, N–H 1.01, N–H 1.02 | H–O 2.00, N–Ca 2.51 | 1.84 | 0.08 | yes |
| whole | whole | −1507.9080 | −1486.1562 | −0.975 | N–H 1.01, N–H 1.01, N–H 1.02 | H–O 2.02, N–Ca 2.52 | 1.81 | 0.09 | yes |
| whole | whole | −1507.9080 | −1486.1562 | −0.975 | N–H 1.01, N–H 1.01, N–H 1.02 | H–O 2.03, N–Ca 2.51 | 1.84 | 0.08 | yes |
| whole | whole | −1507.8987 | −1486.1562 | −0.966 | N–H 1.01, N–H 1.01, N–H 1.02 | H–O 2.01, N–Ca 2.51 | 1.92 | 0.08 | yes |
| whole | whole | −1507.6876 | −1486.1562 | −0.755 | N–H 1.01, N–H 1.01, N–H 1.01 | N–Ca 2.51, H–O 2.57 | 2.30 | 0.06 | yes |
| whole | whole | −1507.6809 | −1486.1562 | −0.748 | N–H 1.01, N–H 1.01, N–H 1.02 | N–Ca 2.53, H–O 2.53 | 2.05 | 0.07 | yes |

For the most strongly bound try, H₂O, E = −1502.4778 − (−1486.1562) − (−15.3019) = −1.020 eV. The whole search took 13 minutes on a machine with 60 CPU cores.

## Result

| Molecule | PET-MAD (eV) | Closest contacts (Å) |
| --- | --- | --- |
| H₂O | −1.02 | H–O 1.82, O–Ca 2.43 |
| NH₃ | −0.98 | H–O 2.02, N–Ca 2.51 |
| CO₂ | −0.82 | O–Ca 2.58, C–O 2.98 |
| CO | −0.41 | C–Ca 2.80, O–O 3.30 |
| H₂O, split | 1.92 | H–O 0.98, O–Ca 2.06 |

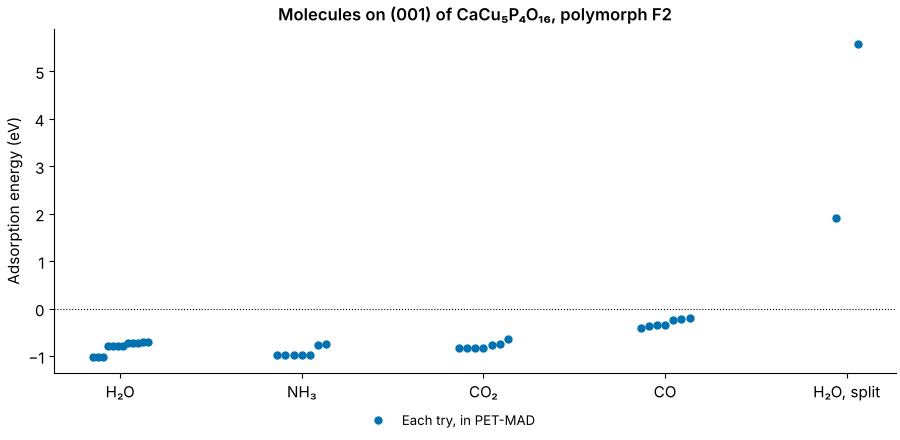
The adsorption energy at the end of each try that counts. Below zero the molecule is bound.

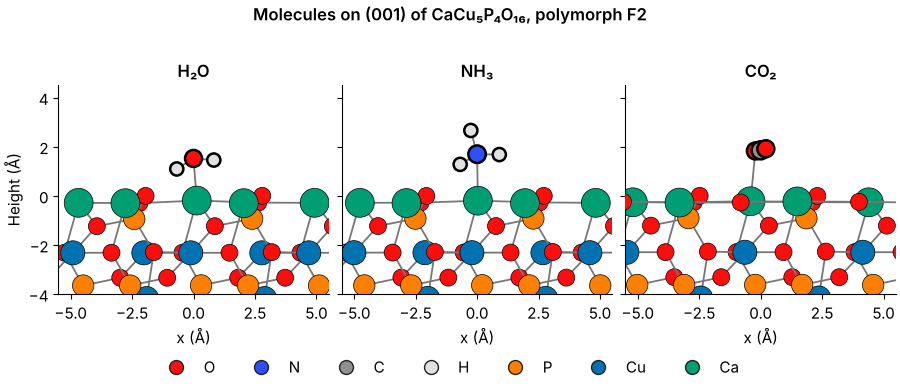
The geometries of the most strongly bound molecules in PET-MAD, seen along y, with a slice of the slab 7.2 Å deep. The molecule's atoms have heavy outlines and are drawn in front, and heights are from the face's outermost atom, which can lie outside the slice.

## Limits

These are static energies at 0 K for one molecule in each cell, with no zero-point energy or entropy. No barrier to splitting was calculated, and a search from random starts can miss the lowest site. Molecules with a spin, such as O₂, were left out, as PET-MAD has none. CO₂ was only started straight, and its lowest try stayed nearly so. Bent and bonded to the face, it might bind far more strongly. No try has a value in DFT, so these have no error bar.

## Warnings and later runs

These are from the report's output for this calculation, and apply here too.

PET-MAD usually overbinds CO₂. On other faces, DFT bound it more weakly in 95% of 257 checks, by a median of 0.15 eV, or 28%.
